# The electronic properties of each polymorph of Nb5Ag3Cl28

The nominal charges in Nb5Ag3Cl28 are Nb +5, Ag +1 and Cl -1. A search with a learned interatomic potential found its low states, of which a few were chosen to stand for the rest. The states were relaxed in DFT (VASP 6.6.1, r²SCAN+rVV10, PAW, a cutoff of 600 eV, no spin-orbit coupling and no U), keeping their symmetry. They were picked by the potential's energies, as the lowest states of the close polymorphs and of some unlike ones, so some low states are left out. The relaxations used a coarser k-mesh than the final energies and bands. A structure is given by its space group, its conventional cell in Å and degrees, and one atom of each site, with its Wyckoff position and fractional coordinates. Wave vectors and meshes refer to the primitive cell that was calculated, which isn't always the one printed. An atom's neighbours are those within 1.2 times the distance of its nearest, with each distance scaled by the two atoms' covalent radii, and any within the sum of those radii.

The states, with their space group (at a looser tolerance than in the listed structures), their energy in meV per atom above the lowest in DFT and in the learned potential, their volume in Å³/atom, and their r²SCAN+rVV10 gap in eV:
S1 (an ordered state of polymorph S2), P1: 0.0, 0.0, 25.50, 1.63
S2 (an ordered state), P1: +0.1, 0.0, 25.52, 1.66
S3 (an ordered state), P1: +1.5, +1.0, 25.66, 1.50
S5 (an ordered state), P1: +1.9, +2.1, 25.52, 1.62
S4 (an ordered state), P1: +2.1, +1.8, 25.44, 1.65
S9 (an ordered state), P1: +3.6, +3.6, 25.57, 1.48
S7 (an ordered state), P1: +4.2, +2.4, 25.86, 1.77
S13 (an ordered state), P1: +5.5, +4.0, 25.81, 1.70
S11 (an ordered state of polymorph S12), P1: +6.3, +3.6, 25.98, 1.52
S22 (an ordered state of polymorph S19), P1: +6.5, +5.0, 25.95, 1.80
S12 (an ordered state), P1: +6.6, +3.7, 25.97, 1.61
S27 (an ordered state), P1: +6.6, +5.5, 26.02, 1.62
S19 (an ordered state), P1: +6.8, +4.8, 25.96, 1.67
S190 (an ordered state), P1: +11.9, +11.6, 26.03, 1.53
S368 (an ordered state), P1: +15.3, +15.6, 26.18, 1.38
S473 (an ordered state), P1: +22.4, +17.8, 28.00, 1.71

The polymorphs in DFT, with the static energy of the lowest state calculated for each, in meV per atom above the lowest of all and then against the competing mixture:
S2: 0.0, +6.1
S3: +1.5, +7.6
S5: +1.9, +7.9
S4: +2.1, +8.2
S9: +3.6, +9.7
S7: +4.2, +10.3
S13: +5.5, +11.6
S12: +6.3, +12.3
S19: +6.5, +12.6
S27: +6.6, +12.6
S190: +11.9, +18.0
S368: +15.3, +21.4
S473: +22.4, +28.4
In static DFT Nb5Ag3Cl28 lies 6.1 meV/atom above AgCl and NbCl5, which are DFT's lowest mixture of the solids that the potential put in a mixture at any temperature. With the potential's free energies shifted by DFT, the lowest polymorph with DFT and its free energy above the products in meV per atom are S2 at +5.3 at 100 K, S2 at +3.7 at 300 K, S2 at +4.3 at 450 K, S3 at +42.6 at 600 K and S3 at +116.3 at 900 K. On that basis, at 100 K Nb5Ag3Cl28 is unstable, and would split into AgCl and NbCl5; at 300 K it is within 5 meV/atom of AgCl and NbCl5, which is taken as too close to call; at 450 K it is within 5 meV/atom of AgCl and NbCl5 gas, which is taken as too close to call; at 600 and 900 K it is unstable, and would split into AgCl and NbCl5 gas.

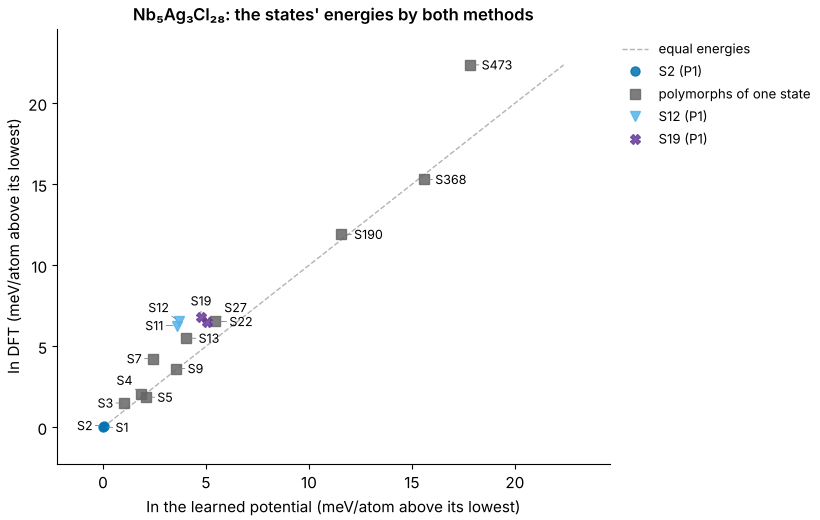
The static energies of the 16 states relaxed in r²SCAN+rVV10 against the learned potential's, by polymorph. Both put S1 lowest. After a common shift the two differ by 1.3 meV/atom, as a root mean square.

## Each polymorph's properties

The polymorphs' properties are for static structures, with no thermal expansion and no shift of the gap by vibrations.

Polymorph S2, which is taken as one ordered structure:
volume: 25.52 Å³/atom
r²SCAN+rVV10 gap: 1.662 eV
r²SCAN+rVV10 direct gap: 1.666 eV
mean inverse hole mass: 0.28 per electron mass
mean inverse electron mass: 0.22 per electron mass

Polymorph S3, which is taken as one ordered structure:
volume: 25.66 Å³/atom
r²SCAN+rVV10 gap: 1.504 eV
r²SCAN+rVV10 direct gap: 1.516 eV
mean inverse hole mass: 0.12 per electron mass
mean inverse electron mass: 0.11 per electron mass

Polymorph S5, which is taken as one ordered structure:
volume: 25.52 Å³/atom
r²SCAN+rVV10 gap: 1.620 eV
r²SCAN+rVV10 direct gap: 1.620 eV
mean inverse hole mass: 0.16 per electron mass
mean inverse electron mass: 0.29 per electron mass

Polymorph S4, which is taken as one ordered structure:
volume: 25.44 Å³/atom
r²SCAN+rVV10 gap: 1.648 eV
r²SCAN+rVV10 direct gap: 1.665 eV
mean inverse hole mass: 0.24 per electron mass
mean inverse electron mass: 0.11 per electron mass

Polymorph S9, which is taken as one ordered structure:
volume: 25.57 Å³/atom
r²SCAN+rVV10 gap: 1.479 eV
r²SCAN+rVV10 direct gap: 1.479 eV
mean inverse hole mass: 0.06 per electron mass
mean inverse electron mass: 0.12 per electron mass

Polymorph S7, which is taken as one ordered structure:
volume: 25.86 Å³/atom
r²SCAN+rVV10 gap: 1.772 eV
r²SCAN+rVV10 direct gap: 1.796 eV
mean inverse hole mass: 0.19 per electron mass
mean inverse electron mass: 0.33 per electron mass

Polymorph S13, which is taken as one ordered structure:
volume: 25.81 Å³/atom
r²SCAN+rVV10 gap: 1.704 eV
r²SCAN+rVV10 direct gap: 1.732 eV
mean inverse hole mass: 0.06 per electron mass
mean inverse electron mass: 0.35 per electron mass

Polymorph S12 at 100 K, from its state S11 alone, its lowest in free energy:
volume: 25.98 Å³/atom
r²SCAN+rVV10 gap: 1.517 eV
r²SCAN+rVV10 direct gap: 1.518 eV
mean inverse hole mass: 0.07 per electron mass
mean inverse electron mass: 0.10 per electron mass

Polymorph S12 at 200 K, from its state S11 alone, its lowest in free energy:
volume: 25.98 Å³/atom
r²SCAN+rVV10 gap: 1.517 eV
r²SCAN+rVV10 direct gap: 1.518 eV
mean inverse hole mass: 0.07 per electron mass
mean inverse electron mass: 0.10 per electron mass

Polymorph S12 at 300 K, from its state S11 alone, its lowest in free energy:
volume: 25.98 Å³/atom
r²SCAN+rVV10 gap: 1.517 eV
r²SCAN+rVV10 direct gap: 1.518 eV
mean inverse hole mass: 0.07 per electron mass
mean inverse electron mass: 0.10 per electron mass

Polymorph S12 at 450 K, from its state S11 alone, its lowest in free energy:
volume: 25.98 Å³/atom
r²SCAN+rVV10 gap: 1.517 eV
r²SCAN+rVV10 direct gap: 1.518 eV
mean inverse hole mass: 0.07 per electron mass
mean inverse electron mass: 0.10 per electron mass

Polymorph S12 at 600 K, from its state S12 alone, its lowest in free energy:
volume: 25.97 Å³/atom
r²SCAN+rVV10 gap: 1.610 eV
r²SCAN+rVV10 direct gap: 1.619 eV
mean inverse hole mass: 0.12 per electron mass
mean inverse electron mass: 0.09 per electron mass

Polymorph S12 at 750 K, from its state S12 alone, its lowest in free energy:
volume: 25.97 Å³/atom
r²SCAN+rVV10 gap: 1.610 eV
r²SCAN+rVV10 direct gap: 1.619 eV
mean inverse hole mass: 0.12 per electron mass
mean inverse electron mass: 0.09 per electron mass

Polymorph S12 at 900 K, from its state S12 alone, its lowest in free energy:
volume: 25.97 Å³/atom
r²SCAN+rVV10 gap: 1.610 eV
r²SCAN+rVV10 direct gap: 1.619 eV
mean inverse hole mass: 0.12 per electron mass
mean inverse electron mass: 0.09 per electron mass

Polymorph S12 at 1050 K, from its state S12 alone, its lowest in free energy:
volume: 25.97 Å³/atom
r²SCAN+rVV10 gap: 1.610 eV
r²SCAN+rVV10 direct gap: 1.619 eV
mean inverse hole mass: 0.12 per electron mass
mean inverse electron mass: 0.09 per electron mass

Polymorph S12 at 1200 K, from its state S12 alone, its lowest in free energy:
volume: 25.97 Å³/atom
r²SCAN+rVV10 gap: 1.610 eV
r²SCAN+rVV10 direct gap: 1.619 eV
mean inverse hole mass: 0.12 per electron mass
mean inverse electron mass: 0.09 per electron mass

Polymorph S12 at 1500 K, from its state S12 alone, its lowest in free energy:
volume: 25.97 Å³/atom
r²SCAN+rVV10 gap: 1.610 eV
r²SCAN+rVV10 direct gap: 1.619 eV
mean inverse hole mass: 0.12 per electron mass
mean inverse electron mass: 0.09 per electron mass

Polymorph S12 at 1800 K, from its state S12 alone, its lowest in free energy:
volume: 25.97 Å³/atom
r²SCAN+rVV10 gap: 1.610 eV
r²SCAN+rVV10 direct gap: 1.619 eV
mean inverse hole mass: 0.12 per electron mass
mean inverse electron mass: 0.09 per electron mass

Polymorph S19, which is taken as one ordered structure, from its state S22:
volume: 25.95 Å³/atom
r²SCAN+rVV10 gap: 1.798 eV
r²SCAN+rVV10 direct gap: 1.798 eV
mean inverse hole mass: 0.15 per electron mass
mean inverse electron mass: 0.23 per electron mass

Polymorph S27, which is taken as one ordered structure:
volume: 26.02 Å³/atom
r²SCAN+rVV10 gap: 1.618 eV
r²SCAN+rVV10 direct gap: 1.646 eV
mean inverse hole mass: 0.31 per electron mass
mean inverse electron mass: 0.21 per electron mass

Polymorph S190, which is taken as one ordered structure:
volume: 26.03 Å³/atom
r²SCAN+rVV10 gap: 1.532 eV
r²SCAN+rVV10 direct gap: 1.535 eV
mean inverse hole mass: 0.07 per electron mass
mean inverse electron mass: 0.22 per electron mass

Polymorph S368, which is taken as one ordered structure:
volume: 26.18 Å³/atom
r²SCAN+rVV10 gap: 1.376 eV
r²SCAN+rVV10 direct gap: 1.426 eV
mean inverse hole mass: 0.41 per electron mass
mean inverse electron mass: 0.12 per electron mass

Polymorph S473, which is taken as one ordered structure:
volume: 28.00 Å³/atom
r²SCAN+rVV10 gap: 1.711 eV
r²SCAN+rVV10 direct gap: 1.713 eV
mean inverse hole mass: 0.13 per electron mass
mean inverse electron mass: 0.19 per electron mass

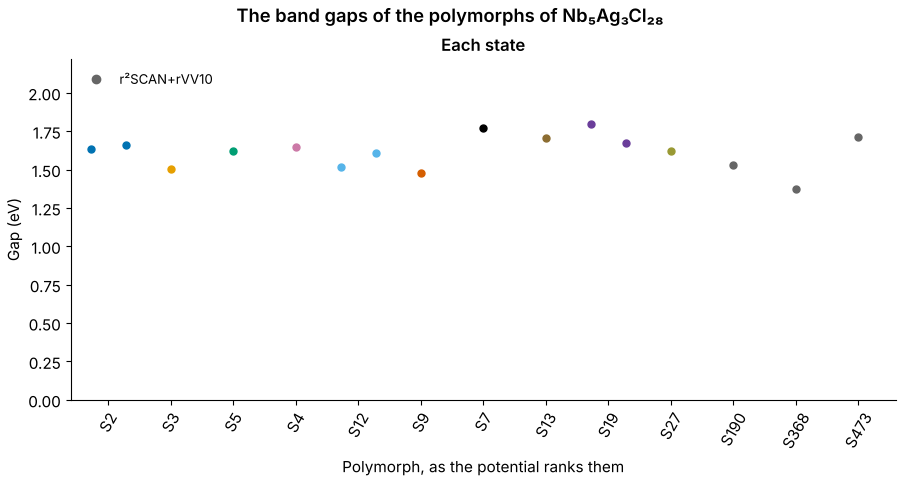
The gaps of each polymorph's states that have DFT; in r²SCAN+rVV10 S2 has 1.63 to 1.66 eV.

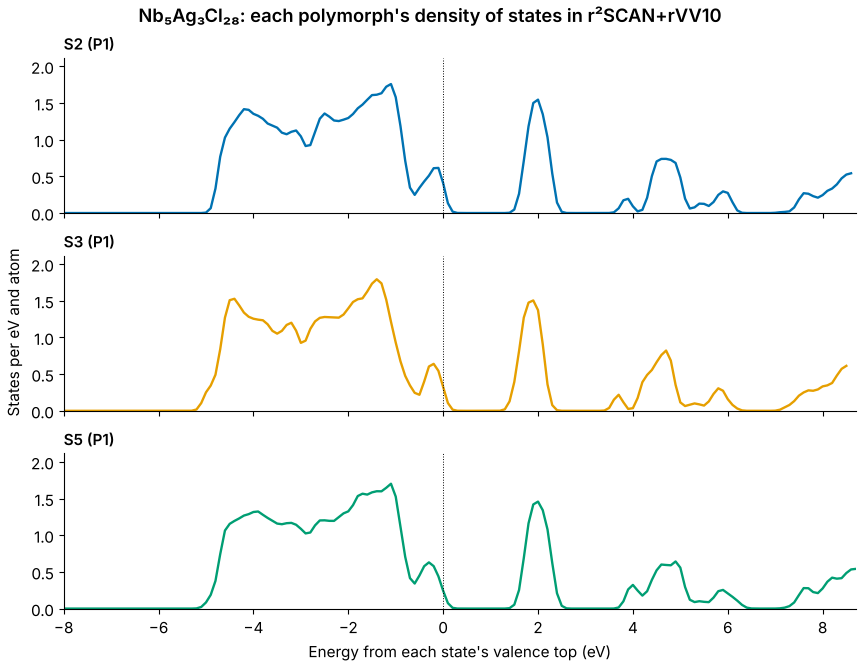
The density of states of S2, S3 and S5, the lowest 3 polymorphs in the potential at 300 K that have DFT. Each state's valence top is put at 0, and each is smeared by 0.1 eV.
